# Field gradients at the nuclei: La2Cr5O18, polymorph S2

The nominal charges in La2Cr5O18 are La +3, Cr +6 and O -2.

A nucleus with a spin above 1/2 isn't spherical, so its energy depends on its direction in the gradient of the electric field at its site. That gradient is a traceless tensor, zero at a cubic site, and comes mostly from the atom's own p and d electrons close to the nucleus. It is therefore a sensitive mark of how a site is bonded. Its principal values are ordered so that |Vxx| ≤ |Vyy| ≤ |Vzz|, and it is described by Vzz and the asymmetry η = |Vxx − Vyy|/|Vzz|. The sign of Vzz means little where η is near 1.

VASP finds the tensor from the all-electron density that the PAW method rebuilds inside each atom. The structures are held as they were relaxed in r²SCAN+rVV10, and the dispersion term, which hardly touches the density, is left out here. Each run is made in r²SCAN and again in LAK, a meta-GGA of another design, and the difference is the error bar. Each functional has its own zero of total energy, so the two energies can't be compared. The bar shows how far a value hangs on the functional, and leaves out the error of the structure, vibrations and spin–orbit coupling. Like atoms' values are averaged. A gradient under 0.005×10²¹ V/m² is within the numerical noise, and gets no η or coupling.

The coupling C_Q = eQVzz/h sets the levels of H = h C_Q [3Iz² − I(I + 1) + η(Ix² − Iy²)]/(4I(2I − 1)), whose transitions in no magnetic field are the lines of quadrupole resonance. Nuclear constants, which are inputs: ¹⁷O, spin 5/2, Q = -25.6 mb; ⁵³Cr, spin 3/2, Q = -150 mb; ¹³⁹La, spin 7/2, Q = 206 mb.

In a magnet, the spin density at and around a nucleus gives it a field. The contact part has a share from the valence electrons and one from the core, which their exchange polarises. VASP estimates the core's share afterwards, and in PBE whatever the valence's functional. The field at an ion with a large moment also hangs strongly on how exchange is treated, so it is far less sure than the change between two meta-GGAs says. The core here is only what the PAW file freezes, so a semicore s shell that the file treats as valence counts in the valence share. The two shares have opposite signs at an ion with a large moment. The dipolar part, from the spin density round the nucleus, is a traceless tensor, of which the principal value of largest size is given. The orbital part is left out.

Polymorph S2 has the space group Cm and 25 atoms in its cell. Taken as metals: CrO2.

Spins in CrO2 are parallel (ferromagnetic), as relaxed, which need not be the lowest order; in O2 are parallel (ferromagnetic), as relaxed, which need not be the lowest order. No phase here has a Hubbard U.

For reference, La2Cr3O12, CrO2 and O2 are relaxed in the same way and put through the same calculation. They made up the lowest mixture of competing phases at 0 K in the learned potential of the structure search. DFT may favour another mixture, so a sample that split could hold other phases, with other spectra.

## La2Cr5O18, polymorph S2

Within 0.02 Å its space group is Cm, and its cell of 25 atoms has these vectors in Å, which fix x, y and z: a₁ = (-1.9547, 0.0000, 4.7351); a₂ = (6.3965, -6.2281, 0.0073); a₃ = (6.3965, 6.2281, 0.0073). Each atom's number in VASP's tables for this cell (a supercell has its own), its site and its fractional coordinates are:

```
  1 O1    0.52636 0.55072 0.29231
  2 O2    0.11428 0.67824 0.95485
  3 O3    0.27277 0.50714 0.73216
  4 O4    0.14286 0.36553 0.06268
  5 O4    0.14286 0.06268 0.36553
  6 O2    0.11428 0.95485 0.67824
  7 O5    0.49011 0.86529 0.18427
  8 O6    0.54044 0.80570 0.80570
  9 O7    0.66377 0.47419 0.04547
 10 O8    0.96064 0.18732 0.76638
 11 O7    0.66377 0.04547 0.47418
 12 O8    0.96064 0.76639 0.18732
 13 O3    0.27277 0.73216 0.50714
 14 O9    0.55964 0.25445 0.25445
 15 O1    0.52636 0.29231 0.55072
 16 O5    0.49011 0.18427 0.86529
 17 O10   0.10269 0.98404 0.98404
 18 O11   0.73543 0.64162 0.64162
 19 Cr1   0.47063 0.16113 0.41579
 20 Cr2   0.16756 0.07777 0.81896
 21 Cr1   0.47063 0.41579 0.16113
 22 Cr2   0.16756 0.81896 0.07777
 23 Cr3   0.44374 0.67308 0.67308
 24 La1   0.82459 0.42262 0.81237
 25 La1   0.82459 0.81237 0.42262
```

| Site | Atoms in the cell | Neighbours (within 1.2 times either atom's nearest, as they are or scaled by covalent radii, with no atom but hydrogen between; a cation among anions lists only those) |
| --- | --- | --- |
| O1 | 2 | 1 Cr at 1.62 Å; 1 La at 2.52 Å |
| O2 | 2 | 1 Cr at 1.61 Å; 1 La at 2.51 Å |
| O3 | 2 | 1 Cr at 1.66 Å; 1 La at 2.51 Å |
| O4 | 2 | 1 Cr at 1.61 Å; 1 La at 2.51 Å |
| O5 | 2 | 1 Cr at 1.61 Å; 1 La at 2.47 Å |
| O6 | 1 | 1 Cr at 1.58 Å |
| O7 | 2 | 1 Cr at 1.60 Å; 1 La at 2.53 Å |
| O8 | 2 | 1 Cr at 1.60 Å; 1 La at 2.46 Å |
| O9 | 1 | 2 Cr at 1.75 Å |
| O10 | 1 | 2 Cr at 1.74 Å |
| O11 | 1 | 1 Cr at 1.69 Å; 2 La at 2.51 Å |
| Cr1 | 2 | 4 O at 1.60–1.75 Å |
| Cr2 | 2 | 4 O at 1.60–1.74 Å |
| Cr3 | 1 | 4 O at 1.58–1.69 Å |
| La1 | 2 | 8 O at 2.46–2.53 Å |

The main run is in r²SCAN, on a 5×3×3 mesh of k-points. Its settings, its last cycles and its gradients are:

```
ENCUT = 600
LASPH = True
EDIFF = 4.9999999999999996e-06
ISMEAR = 0
SIGMA = 0.03
METAGGA = R2SCAN
LEFG = True

       N       E                     dE             d eps       ncg     rms          rms(c)
DAV:  47    -0.307674736362E+03    0.15985E-04   -0.46598E-05  5448   0.127E-01    0.403E-02
DAV:  48    -0.307674727742E+03    0.86201E-05   -0.55202E-05  5216   0.866E-02    0.482E-02
DAV:  49    -0.307674724767E+03    0.29749E-05   -0.16524E-05  3768   0.774E-02
   1 F= -.30767472E+03 E0= -.30767472E+03  d E =-.156626E-16

Electric field gradients (V/A^2)
---------------------------------------------------------------------
 ion       V_xx      V_yy      V_zz      V_xy      V_xz      V_yz
---------------------------------------------------------------------
   1      24.393    10.203   -34.596     8.065    18.576    21.580
   2      24.752    10.434   -35.186     7.077    19.059    17.507
   3     -32.250    17.664    14.586   -31.101   -10.968    -8.774
   4     -28.438     4.184    24.253   -20.892    21.301    -0.761
   5     -28.438     4.184    24.253    20.892    21.301     0.761
   6      24.752    10.434   -35.186    -7.077    19.059   -17.507
   7     -30.738     4.545    26.193   -15.023    22.985    -0.496
   8      10.872   -17.205     6.333     0.000     4.187     0.000
   9      -1.376     5.027    -3.650     2.251   -37.364    -6.064
  10      -3.914     4.455    -0.541    -3.207   -37.289     5.779
  11      -1.376     5.027    -3.650    -2.251   -37.364     6.064
  12      -3.914     4.455    -0.541     3.207   -37.289    -5.779
  13     -32.250    17.664    14.586    31.101   -10.968     8.774
  14     -26.495    60.573   -34.078     0.000   -14.735    -0.000
  15      24.393    10.203   -34.596    -8.065    18.576   -21.580
  16     -30.738     4.545    26.193    15.023    22.985     0.496
  17     -22.853    63.173   -40.320    -0.000   -12.423     0.000
  18      -5.249     2.965     2.284     0.000   -49.508    -0.000
  19     -10.781    22.742   -11.961    21.178    -8.287    -7.339
  20     -14.225    22.787    -8.562    10.148    -7.898    -8.341
  21     -10.781    22.742   -11.961   -21.178    -8.287     7.339
  22     -14.225    22.787    -8.562   -10.148    -7.898     8.341
  23     -14.792   -16.669    31.460    -0.000   -25.779     0.000
  24     -14.544   -35.237    49.781    22.823   -49.483    45.133
  25     -14.544   -35.237    49.781   -22.823   -49.483   -45.133
```

For an error bar it is repeated in LAK, on a 5×3×3 mesh of k-points. Its settings, its last cycles and its gradients are:

```
ENCUT = 600
LASPH = True
EDIFF = 4.9999999999999996e-06
ISMEAR = 0
SIGMA = 0.03
METAGGA = LAK
LEFG = True

       N       E                     dE             d eps       ncg     rms          rms(c)
DAV:  39    -0.822242733249E+02   -0.52997E-05   -0.59971E-06  3264   0.636E-02    0.152E-01
DAV:  40    -0.822242864699E+02   -0.13145E-04   -0.43868E-06  3216   0.502E-02    0.146E-01
DAV:  41    -0.822242908274E+02   -0.43575E-05   -0.39391E-06  3162   0.529E-02
   1 F= -.82224291E+02 E0= -.82224291E+02  d E =-.437996E-36

Electric field gradients (V/A^2)
---------------------------------------------------------------------
 ion       V_xx      V_yy      V_zz      V_xy      V_xz      V_yz
---------------------------------------------------------------------
   1      26.854     8.183   -35.037     8.511    17.925    21.710
   2      27.644     8.457   -36.101     7.018    18.490    17.509
   3     -31.898    20.000    11.898   -30.870    -8.659    -9.896
   4     -29.103     1.784    27.319   -20.431    21.607    -0.923
   5     -29.103     1.784    27.319    20.431    21.607     0.923
   6      27.644     8.457   -36.101    -7.018    18.490   -17.509
   7     -31.343     2.284    29.059   -14.552    23.543    -0.533
   8      15.971   -19.987     4.015     0.000     6.456     0.000
   9      -3.533     6.726    -3.193     3.155   -37.757    -7.753
  10      -6.026     5.690     0.337    -3.937   -37.951     7.564
  11      -3.533     6.726    -3.193    -3.155   -37.757     7.753
  12      -6.026     5.690     0.337     3.937   -37.951    -7.564
  13     -31.898    20.000    11.898    30.870    -8.659     9.896
  14     -25.831    58.921   -33.091    -0.000   -14.285    -0.000
  15      26.854     8.183   -35.037    -8.511    17.925   -21.710
  16     -31.343     2.284    29.059    14.552    23.543     0.533
  17     -22.014    61.547   -39.533    -0.000   -12.288     0.000
  18      -3.446    -1.639     5.085    -0.000   -50.043    -0.000
  19     -10.272    21.453   -11.180    19.721    -7.955    -6.706
  20     -13.169    21.164    -7.995     9.080    -7.598    -7.802
  21     -10.272    21.453   -11.180   -19.721    -7.955     6.706
  22     -13.169    21.164    -7.995    -9.080    -7.598     7.802
  23     -14.346   -16.175    30.522    -0.000   -24.123     0.000
  24     -15.564   -37.162    52.726    23.379   -51.295    45.775
  25     -15.564   -37.162    52.726   -23.379   -51.295   -45.775
```

At La1, atom 24 of the table, the tensor's principal values are -1.94, -82.51 and 84.45 V/Å². As 1 V/Å² is 10²⁰ V/m², Vzz = 8.445×10²¹ V/m², and η = |-0.194 − (-8.251)|/8.445 = 0.95. Its coupling is C_Q = eQVzz/h = 0.02418 × (206) × (8.445) = 42.067 MHz.

| Site | Atoms | Vzz (10²¹ V/m²) | η |
| --- | --- | --- | --- |
| O1 | 2 | -4.629 ± 0.029 | 0.64 ± 0.04 |
| O2 | 2 | -4.485 ± 0.058 | 0.62 ± 0.04 |
| O3 | 2 | -5.007 ± 0.139 | 0.33 ± 0.14 |
| O4 | 2 | -4.395 ± 0.045 | 0.56 ± 0.09 |
| O5 | 2 | -4.301 ± 0.048 | 0.64 ± 0.10 |
| O6 | 1 | -1.720 ± 0.278 | 0.55 ± 0.33 |
| O7 | 2 | -4.007 ± 0.127 | 0.80 ± 0.03 |
| O8 | 2 | -3.962 ± 0.142 | 0.84 ± 0.01 |
| O9 | 1 | +6.057 ± 0.165 | 0.50 ± <0.01 |
| O10 | 1 | +6.317 ± 0.163 | 0.48 ± 0.01 |
| O11 | 1 | -5.113 ± 0.009 | 0.88 ± 0.05 |
| Cr1 | 2 | +3.522 ± 0.226 | 0.31 ± 0.02 |
| Cr2 | 2 | +2.818 ± 0.211 | 0.43 ± 0.02 |
| Cr3 | 1 | +4.297 ± 0.194 | 0.22 ± 0.01 |
| La1 | 2 | +8.445 ± 0.346 | 0.95 ± 0.02 |

| Site | Nucleus | C_Q (MHz) | Lines with no applied or hyperfine field (MHz) |
| --- | --- | --- | --- |
| O1 | ¹⁷O | +2.87 ± 0.02 | 0.59, 0.81 |
| O2 | ¹⁷O | +2.78 ± 0.04 | 0.56, 0.78 |
| O3 | ¹⁷O | +3.10 ± 0.09 | 0.52, 0.91 |
| O4 | ¹⁷O | +2.72 ± 0.03 | 0.53, 0.77 |
| O5 | ¹⁷O | +2.66 ± 0.03 | 0.55, 0.75 |
| O6 | ¹⁷O | +1.06 ± 0.17 | 0.21, 0.30 |
| O7 | ¹⁷O | +2.48 ± 0.08 | 0.57, 0.68 |
| O8 | ¹⁷O | +2.45 ± 0.09 | 0.58, 0.67 |
| O9 | ¹⁷O | -3.75 ± 0.10 | 0.70, 1.08 |
| O10 | ¹⁷O | -3.91 ± 0.10 | 0.72, 1.13 |
| O11 | ¹⁷O | +3.17 ± 0.01 | 0.77, 0.85 |
| Cr1 | ⁵³Cr | -12.77 ± 0.82 | 6.49 |
| Cr2 | ⁵³Cr | -10.22 ± 0.77 | 5.27 |
| Cr3 | ⁵³Cr | -15.58 ± 0.70 | 7.86 |
| La1 | ¹³⁹La | +42.1 ± 1.7 | 7.8, 5.6, 8.1 |

## La2Cr3O12, a competing phase

Within 0.02 Å its space group is Fddd, and its cell of 34 atoms has these vectors in Å, which fix x, y and z: a₁ = (3.2381, 5.2274, 0.0000); a₂ = (-3.2381, 5.2274, 0.0000); a₃ = (3.2381, 0.0000, 15.5795). Each atom's number in VASP's tables for this cell (a supercell has its own), its site and its fractional coordinates are:

```
  1 O1    0.56906 0.25646 0.38776
  2 O2    0.88375 0.94180 0.72902
  3 O3    0.23441 0.58532 0.06087
  4 O3    0.54528 0.77445 0.43913
  5 O2    0.86277 0.46278 0.77097
  6 O1    0.20682 0.11870 0.11224
  7 O3    0.66468 0.01559 0.56087
  8 O1    0.99354 0.68094 0.88776
  9 O2    0.30820 0.36625 0.22902
 10 O2    0.78722 0.38723 0.27097
 11 O1    0.13130 0.04318 0.61224
 12 O3    0.47555 0.70472 0.93913
 13 O1    0.04319 0.13130 0.38776
 14 O2    0.38723 0.78722 0.72902
 15 O3    0.70473 0.47554 0.06087
 16 O3    0.01560 0.66468 0.43913
 17 O2    0.36625 0.30819 0.77097
 18 O1    0.68094 0.99354 0.11224
 19 O3    0.77446 0.54527 0.56087
 20 O1    0.11870 0.20681 0.88776
 21 O2    0.46278 0.86277 0.22902
 22 O2    0.94181 0.88375 0.27097
 23 O1    0.25646 0.56906 0.61224
 24 O3    0.58532 0.23440 0.93913
 25 Cr1   0.75000 0.75000 0.50000
 26 Cr2   0.08535 0.41465 0.82930
 27 Cr2   0.41465 0.08535 0.17070
 28 Cr2   0.83535 0.16465 0.32930
 29 Cr2   0.16465 0.83535 0.67070
 30 Cr1   0.50000 0.50000 0.00000
 31 La1   0.32915 0.67085 0.34169
 32 La1   0.67085 0.32915 0.65830
 33 La1   0.57915 0.92085 0.84169
 34 La1   0.92085 0.57915 0.15830
```

| Site | Atoms in the cell | Neighbours (within 1.2 times either atom's nearest, as they are or scaled by covalent radii, with no atom but hydrogen between; a cation among anions lists only those) |
| --- | --- | --- |
| O1 | 8 | 1 Cr at 1.61 Å; 1 La at 2.55 Å |
| O2 | 8 | 1 Cr at 1.67 Å; 2 La at 2.51–2.60 Å |
| O3 | 8 | 1 Cr at 1.63 Å; 1 La at 2.36 Å |
| Cr1 | 2 | 4 O at 1.63 Å |
| Cr2 | 4 | 4 O at 1.61–1.67 Å |
| La1 | 4 | 8 O at 2.36–2.60 Å |

The main run is in r²SCAN, on a 4×4×2 mesh of k-points. Its settings, its last cycles and its gradients are:

```
ENCUT = 600
LASPH = True
EDIFF = 6.799999999999999e-06
ISMEAR = 0
SIGMA = 0.03
METAGGA = R2SCAN
LEFG = True

       N       E                     dE             d eps       ncg     rms          rms(c)
DAV:  57    -0.448484492040E+03   -0.18351E-04   -0.40232E-04  6976   0.276E-01    0.432E-02
DAV:  58    -0.448484499571E+03   -0.75310E-05   -0.11266E-04  5320   0.105E-01    0.471E-02
DAV:  59    -0.448484505026E+03   -0.54545E-05   -0.37588E-05  4168   0.966E-02
   1 F= -.44848451E+03 E0= -.44848451E+03  d E =-.605309E-40

Electric field gradients (V/A^2)
---------------------------------------------------------------------
 ion       V_xx      V_yy      V_zz      V_xy      V_xz      V_yz
---------------------------------------------------------------------
   1      17.701     2.715   -20.416     5.436   -13.062   -13.401
   2      11.026   -13.461     2.435    22.237   -16.358   -17.124
   3      -3.114     1.085     2.030    18.797   -19.442   -19.252
   4      -3.115     1.083     2.032    18.798    19.462    19.252
   5      11.026   -13.461     2.435    22.238    16.374    17.125
   6      17.704     2.720   -20.423     5.437    13.075    13.402
   7      -3.114     1.085     2.030   -18.797   -19.442    19.252
   8      17.700     2.716   -20.416    -5.437   -13.061    13.402
   9      11.027   -13.461     2.434   -22.238   -16.358    17.125
  10      11.027   -13.462     2.435   -22.238    16.373   -17.125
  11      17.704     2.719   -20.424    -5.437    13.074   -13.403
  12      -3.116     1.083     2.032   -18.797    19.462   -19.252
  13      17.704     2.719   -20.424     5.437    13.074    13.402
  14      11.026   -13.462     2.435    22.238    16.373    17.125
  15      -3.116     1.083     2.032    18.797    19.462    19.252
  16      -3.114     1.084     2.030    18.798   -19.443   -19.253
  17      11.028   -13.462     2.434    22.239   -16.359   -17.125
  18      17.700     2.716   -20.416     5.438   -13.062   -13.403
  19      -3.115     1.084     2.032   -18.797    19.461   -19.251
  20      17.704     2.720   -20.423    -5.437    13.074   -13.402
  21      11.026   -13.461     2.435   -22.238    16.373   -17.125
  22      11.026   -13.461     2.435   -22.238   -16.358    17.125
  23      17.701     2.715   -20.416    -5.437   -13.063    13.403
  24      -3.114     1.084     2.030   -18.798   -19.443    19.253
  25       2.006     0.718    -2.724    -0.000    -0.007     0.000
  26     -32.278    14.042    18.236     7.539    -0.002     0.000
  27     -32.278    14.042    18.236    -7.539    -0.002     0.000
  28     -32.278    14.042    18.236    -7.538    -0.002     0.000
  29     -32.278    14.042    18.236     7.539    -0.002    -0.000
  30       2.004     0.719    -2.723     0.000    -0.006    -0.000
  31      47.383   -40.508    -6.875   -25.794    -0.001    -0.000
  32      47.383   -40.508    -6.875    25.794    -0.001     0.000
  33      47.382   -40.508    -6.875    25.794    -0.000     0.000
  34      47.382   -40.508    -6.875   -25.794    -0.000    -0.000
```

For an error bar it is repeated in LAK, on a 4×4×2 mesh of k-points. Its settings, its last cycles and its gradients are:

```
ENCUT = 600
LASPH = True
EDIFF = 6.799999999999999e-06
ISMEAR = 0
SIGMA = 0.03
METAGGA = LAK
LEFG = True

       N       E                     dE             d eps       ncg     rms          rms(c)
DAV:  46    -0.699449001669E+02   -0.25483E-04   -0.45251E-04  7016   0.208E-01    0.491E-02
DAV:  47    -0.699449001975E+02   -0.30592E-07   -0.16078E-04  5616   0.168E-01    0.517E-02
DAV:  48    -0.699449047791E+02   -0.45817E-05   -0.58270E-05  5240   0.962E-02
   1 F= -.69944905E+02 E0= -.69944905E+02  d E =-.106524E-21

Electric field gradients (V/A^2)
---------------------------------------------------------------------
 ion       V_xx      V_yy      V_zz      V_xy      V_xz      V_yz
---------------------------------------------------------------------
   1      16.247     2.934   -19.181     8.785   -16.070   -14.895
   2      10.709   -13.024     2.315    23.639   -17.997   -15.765
   3      -2.594     0.660     1.934    19.689   -20.279   -18.580
   4      -2.595     0.658     1.937    19.690    20.294    18.580
   5      10.709   -13.025     2.315    23.640    18.011    15.766
   6      16.250     2.938   -19.188     8.786    16.082    14.896
   7      -2.594     0.660     1.934   -19.688   -20.279    18.580
   8      16.246     2.934   -19.181    -8.786   -16.069    14.895
   9      10.710   -13.024     2.314   -23.639   -17.997    15.766
  10      10.710   -13.025     2.315   -23.640    18.011   -15.766
  11      16.250     2.938   -19.188    -8.786    16.082   -14.896
  12      -2.596     0.658     1.938   -19.689    20.295   -18.581
  13      16.250     2.938   -19.188     8.786    16.082    14.896
  14      10.710   -13.025     2.315    23.639    18.010    15.766
  15      -2.596     0.658     1.938    19.689    20.294    18.580
  16      -2.594     0.660     1.934    19.689   -20.280   -18.581
  17      10.711   -13.025     2.314    23.640   -17.998   -15.766
  18      16.246     2.934   -19.181     8.787   -16.070   -14.896
  19      -2.595     0.658     1.937   -19.689    20.294   -18.580
  20      16.249     2.938   -19.188    -8.786    16.082   -14.895
  21      10.709   -13.024     2.315   -23.639    18.011   -15.766
  22      10.709   -13.024     2.315   -23.640   -17.998    15.766
  23      16.247     2.934   -19.181    -8.787   -16.071    14.896
  24      -2.594     0.660     1.934   -19.690   -20.280    18.581
  25       1.323     0.912    -2.235    -0.000    -0.007     0.000
  26     -32.587    14.095    18.492     6.214    -0.002    -0.000
  27     -32.587    14.095    18.492    -6.215    -0.002     0.000
  28     -32.586    14.095    18.491    -6.214    -0.001     0.000
  29     -32.587    14.095    18.492     6.215    -0.001    -0.000
  30       1.322     0.912    -2.234     0.000    -0.007    -0.000
  31      38.698   -36.049    -2.650   -24.587    -0.001    -0.000
  32      38.698   -36.049    -2.650    24.587    -0.001     0.000
  33      38.698   -36.048    -2.650    24.587    -0.000     0.000
  34      38.698   -36.048    -2.650   -24.587    -0.000    -0.000
```

At La1, atom 31 of the table, the tensor's principal values are -6.88, -47.52 and 54.39 V/Å². As 1 V/Å² is 10²⁰ V/m², Vzz = 5.439×10²¹ V/m², and η = |-0.688 − (-4.752)|/5.439 = 0.75. Its coupling is C_Q = eQVzz/h = 0.02418 × (206) × (5.439) = 27.094 MHz.

| Site | Atoms | Vzz (10²¹ V/m²) | η |
| --- | --- | --- | --- |
| O1 | 8 | -2.868 ± 0.118 | 0.80 ± 0.17 |
| O2 | 8 | +3.874 ± 0.138 | 0.47 ± 0.06 |
| O3 | 8 | +3.843 ± 0.064 | 0.08 ± 0.04 |
| Cr1 | 2 | -0.272 ± 0.049 | 0.47 ± 0.29 |
| Cr2 | 4 | -3.347 ± 0.007 | 0.09 ± 0.02 |
| La1 | 4 | +5.439 ± 0.833 | 0.75 ± 0.14 |

| Site | Nucleus | C_Q (MHz) | Lines with no applied or hyperfine field (MHz) |
| --- | --- | --- | --- |
| O1 | ¹⁷O | +1.78 ± 0.07 | 0.41, 0.49 |
| O2 | ¹⁷O | -2.40 ± 0.09 | 0.44, 0.69 |
| O3 | ¹⁷O | -2.38 ± 0.04 | 0.36, 0.71 |
| Cr1 | ⁵³Cr | +0.988 ± 0.177 | 0.512 |
| Cr2 | ⁵³Cr | +12.14 ± 0.03 | 6.08 |
| La1 | ¹³⁹La | +27.09 ± 4.15 | 4.19, 3.52, 5.46 |

## CrO2, a competing phase

Within 0.02 Å its space group is P42/mnm, and its cell of 6 atoms has these vectors in Å, which fix x, y and z: a₁ = (0.0000, 0.0000, 2.9114); a₂ = (4.3906, 0.0000, 0.0000); a₃ = (0.0000, 4.3906, 0.0000). Each atom's number in VASP's tables for this cell (a supercell has its own), its site and its fractional coordinates are:

```
  1 O1    0.00000 0.69748 0.69748
  2 O1    0.50000 0.80252 0.19748
  3 O1    0.00000 0.30252 0.30252
  4 O1    0.50000 0.19748 0.80252
  5 Cr1   0.50000 0.50000 0.50000
  6 Cr1   0.00000 0.00000 0.00000
```

| Site | Atoms in the cell | Neighbours (within 1.2 times either atom's nearest, as they are or scaled by covalent radii, with no atom but hydrogen between; a cation among anions lists only those) |
| --- | --- | --- |
| O1 | 4 | 3 Cr at 1.88–1.90 Å |
| Cr1 | 2 | 6 O at 1.88–1.90 Å |

The main run is in r²SCAN, on a 14×10×10 mesh of k-points. Its settings, its last cycles and its gradients are:

```
ENCUT = 600
LASPH = True
EDIFF = 1.2e-06
ISMEAR = 0
SIGMA = 0.1
ISPIN = 2
METAGGA = R2SCAN
LEFG = True
LHYPERFINE = True
NGYROMAG = 1 1

       N       E                     dE             d eps       ncg     rms          rms(c)
DAV:  16    -0.708953418468E+02   -0.14772E-04   -0.55526E-05 46004   0.165E-01    0.227E-02
DAV:  17    -0.708953358692E+02    0.59776E-05   -0.12568E-05 30532   0.107E-01    0.127E-02
DAV:  18    -0.708953362864E+02   -0.41713E-06   -0.60167E-06 23344   0.505E-02
   1 F= -.70895336E+02 E0= -.70893107E+02  d E =-.445768E-02  mag=     3.9999

Electric field gradients (V/A^2)
---------------------------------------------------------------------
 ion       V_xx      V_yy      V_zz      V_xy      V_xz      V_yz
---------------------------------------------------------------------
   1       2.773     2.773    -5.546    20.569    -0.000     0.000
   2       2.773     2.773    -5.546   -20.569     0.000    -0.000
   3       2.773     2.773    -5.546    20.569     0.000    -0.000
   4       2.773     2.773    -5.546   -20.569    -0.000    -0.000
   5      25.222    25.222   -50.443    -0.112    -0.000     0.000
   6      25.222    25.222   -50.443     0.112    -0.000    -0.000
```

For an error bar it is repeated in LAK, on a 14×10×10 mesh of k-points. Its settings, its last cycles and its gradients are:

```
ENCUT = 600
LASPH = True
EDIFF = 1.2e-06
ISMEAR = 0
SIGMA = 0.1
ISPIN = 2
METAGGA = LAK
LEFG = True
LHYPERFINE = True
NGYROMAG = 1 1

       N       E                     dE             d eps       ncg     rms          rms(c)
DAV:  20    -0.371754352336E+02   -0.13687E-05   -0.12387E-06 18996   0.395E-02    0.564E-03
DAV:  21    -0.371754392087E+02   -0.39751E-05   -0.26719E-06 19700   0.311E-02    0.158E-03
DAV:  22    -0.371754402524E+02   -0.10437E-05   -0.14676E-06 17944   0.233E-02
   1 F= -.37175440E+02 E0= -.37173305E+02  d E =-.427087E-02  mag=     4.0000

Electric field gradients (V/A^2)
---------------------------------------------------------------------
 ion       V_xx      V_yy      V_zz      V_xy      V_xz      V_yz
---------------------------------------------------------------------
   1       3.627     3.627    -7.255    16.850    -0.000     0.000
   2       3.627     3.627    -7.255   -16.850    -0.000    -0.000
   3       3.627     3.627    -7.255    16.850    -0.000     0.000
   4       3.627     3.627    -7.255   -16.850    -0.000     0.000
   5      27.096    27.096   -54.192     1.342     0.000    -0.000
   6      27.096    27.096   -54.192    -1.342    -0.000    -0.000
```

In r²SCAN, every nucleus was given a gyromagnetic ratio of 1 MHz/T, so a coupling in MHz, times half of the cell's moment of 4.000 μB, is a field in tesla.

```
Fermi contact (isotropic) hyperfine coupling parameter (MHz)
 -------------------------------------------------------------
  ion      A_pw      A_1PS     A_1AE     A_1c      A_tot
 -------------------------------------------------------------
   1      -0.780    -0.780    -1.625     0.775    -1.625
   2      -0.780    -0.780    -1.625     0.775    -1.625
   3      -0.780    -0.780    -1.625     0.775    -1.625
   4      -0.780    -0.780    -1.625     0.775    -1.625
   5      13.606    13.600    17.374   -21.369    17.379
   6      13.606    13.600    17.374   -21.369    17.379

Dipolar hyperfine coupling parameters (MHz)
 ---------------------------------------------------------------------
  ion      A_xx      A_yy      A_zz      A_xy      A_xz      A_yz
 ---------------------------------------------------------------------
   1      -0.415    -0.415     0.830     1.126    -0.000     0.000
   2      -0.415    -0.415     0.830    -1.126     0.000     0.000
   3      -0.415    -0.415     0.830     1.126    -0.000     0.000
   4      -0.415    -0.415     0.830    -1.126     0.000     0.000
   5      -1.035    -1.034     2.069     1.029    -0.000     0.000
   6      -1.035    -1.034     2.069    -1.029     0.000     0.000
```

In LAK, every nucleus was given a gyromagnetic ratio of 1 MHz/T, so a coupling in MHz, times half of the cell's moment of 4.000 μB, is a field in tesla.

```
Fermi contact (isotropic) hyperfine coupling parameter (MHz)
 -------------------------------------------------------------
  ion      A_pw      A_1PS     A_1AE     A_1c      A_tot
 -------------------------------------------------------------
   1      -0.860    -0.855    -1.808     0.850    -1.813
   2      -0.860    -0.855    -1.808     0.850    -1.813
   3      -0.860    -0.855    -1.808     0.850    -1.813
   4      -0.860    -0.855    -1.808     0.850    -1.813
   5      13.944    13.930    20.362   -21.768    20.376
   6      13.944    13.930    20.362   -21.768    20.376

Dipolar hyperfine coupling parameters (MHz)
 ---------------------------------------------------------------------
  ion      A_xx      A_yy      A_zz      A_xy      A_xz      A_yz
 ---------------------------------------------------------------------
   1      -0.448    -0.448     0.895     1.198    -0.000     0.000
   2      -0.448    -0.448     0.895    -1.198     0.000     0.000
   3      -0.448    -0.448     0.895     1.198    -0.000     0.000
   4      -0.448    -0.448     0.895    -1.198     0.000     0.000
   5      -1.064    -1.064     2.129     1.009    -0.000     0.000
   6      -1.064    -1.064     2.129    -1.009     0.000     0.000
```

At Cr1, atom 5 of the table, the tensor's principal values are 25.11, 25.33 and -50.44 V/Å². As 1 V/Å² is 10²⁰ V/m², Vzz = -5.044×10²¹ V/m², and η = |2.511 − (2.533)|/5.044 = 0.00. Its coupling is C_Q = eQVzz/h = 0.02418 × (-150) × (-5.044) = 18.296 MHz.

| Site | Atoms | Vzz (10²¹ V/m²) | η |
| --- | --- | --- | --- |
| O1 | 4 | +2.334 ± 0.287 | 0.52 ± 0.23 |
| Cr1 | 2 | -5.044 ± 0.375 | 0.00 ± 0.05 |

| Site | Nucleus | C_Q (MHz) | Lines with no applied or hyperfine field (MHz) |
| --- | --- | --- | --- |
| O1 | ¹⁷O | -1.44 ± 0.18 | 0.27, 0.41 |
| Cr1 | ⁵³Cr | +18.30 ± 1.36 | 9.15 |

A contact field is the valence coupling A_tot and the core's A_1c together. The table's values are r²SCAN's, but for its last column. At Cr1 the field is (17.379 + (-21.369)) × 2.000 = -7.98 T. A negative field opposes the cell's net magnetic moment. Moments are those inside a sphere round each atom.

| Site | Moment (μB) | Valence part (T) | Core part (T) | Contact field (T) | Largest dipolar part (T) | Contact field in LAK (T) |
| --- | --- | --- | --- | --- | --- | --- |
| O1 | -0.110 | -3.25 | +1.55 | -1.70 ± 0.23 | -3.08 | -1.93 |
| Cr1 | +1.825 | +34.76 | -42.74 | -7.98 ± 5.20 | +4.14 | -2.78 |

## O2, a competing phase

Within 0.02 Å its space group is C2/m, and its cell of 2 atoms has these vectors in Å, which fix x, y and z: a₁ = (2.8152, -1.6359, -0.1194); a₂ = (2.8152, 1.6359, -0.1194); a₃ = (0.7575, -1.6359, 3.5723). Each atom's number in VASP's tables for this cell (a supercell has its own), its site and its fractional coordinates are:

```
  1 O1    0.86499 0.52021 0.65522
  2 O1    0.13501 0.47979 0.34478
```

| Site | Atoms in the cell | Neighbours (within 1.2 times either atom's nearest, as they are or scaled by covalent radii, with no atom but hydrogen between; a cation among anions lists only those) |
| --- | --- | --- |
| O1 | 2 | 1 O at 1.21 Å |

The main run is in r²SCAN, on a 9×9×7 mesh of k-points. Its settings, its last cycles and its gradients are:

```
ENCUT = 600
LASPH = True
EDIFF = 4e-07
ISMEAR = 0
SIGMA = 0.03
ISPIN = 2
METAGGA = R2SCAN
LEFG = True
LHYPERFINE = True
NGYROMAG = 1

       N       E                     dE             d eps       ncg     rms          rms(c)
DAV:  16    -0.120762682334E+02   -0.62223E-06   -0.10053E-06 19222   0.113E-02    0.333E-03
DAV:  17    -0.120762676637E+02    0.56971E-06   -0.15447E-07 16554   0.656E-03    0.181E-03
DAV:  18    -0.120762677790E+02   -0.11530E-06   -0.37093E-07 14276   0.819E-03
   1 F= -.12076268E+02 E0= -.12076268E+02  d E =-.561105E-17  mag=     2.0000

Electric field gradients (V/A^2)
---------------------------------------------------------------------
 ion       V_xx      V_yy      V_zz      V_xy      V_xz      V_yz
---------------------------------------------------------------------
   1     -46.784   -71.817   118.601    -0.001   -69.285     0.002
   2     -46.784   -71.817   118.601    -0.001   -69.285     0.002
```

For an error bar it is repeated in LAK, on a 9×9×7 mesh of k-points. Its settings, its last cycles and its gradients are:

```
ENCUT = 600
LASPH = True
EDIFF = 4e-07
ISMEAR = 0
SIGMA = 0.03
ISPIN = 2
METAGGA = LAK
LEFG = True
LHYPERFINE = True
NGYROMAG = 1

       N       E                     dE             d eps       ncg     rms          rms(c)
DAV:  17    -0.964338743166E+01   -0.12095E-05   -0.68569E-07 17428   0.113E-02    0.168E-03
DAV:  18    -0.964338920681E+01   -0.17752E-05   -0.16660E-07 19714   0.597E-03    0.425E-04
DAV:  19    -0.964338948036E+01   -0.27355E-06   -0.27046E-08 12762   0.275E-03
   1 F= -.96433895E+01 E0= -.96433895E+01  d E =-.183951E-35  mag=     2.0000

Electric field gradients (V/A^2)
---------------------------------------------------------------------
 ion       V_xx      V_yy      V_zz      V_xy      V_xz      V_yz
---------------------------------------------------------------------
   1     -46.033   -71.000   117.034    -0.000   -68.446     0.002
   2     -46.033   -71.000   117.034    -0.000   -68.446     0.002
```

In r²SCAN, every nucleus was given a gyromagnetic ratio of 1 MHz/T, so a coupling in MHz, times half of the cell's moment of 2.000 μB, is a field in tesla.

```
Fermi contact (isotropic) hyperfine coupling parameter (MHz)
 -------------------------------------------------------------
  ion      A_pw      A_1PS     A_1AE     A_1c      A_tot
 -------------------------------------------------------------
   1      13.228    13.228    24.017   -13.174    24.017
   2      13.228    13.228    24.017   -13.174    24.017

Dipolar hyperfine coupling parameters (MHz)
 ---------------------------------------------------------------------
  ion      A_xx      A_yy      A_zz      A_xy      A_xz      A_yz
 ---------------------------------------------------------------------
   1       5.348     8.243   -13.591     0.000     7.952    -0.000
   2       5.348     8.243   -13.591     0.000     7.952    -0.000
```

In LAK, every nucleus was given a gyromagnetic ratio of 1 MHz/T, so a coupling in MHz, times half of the cell's moment of 2.000 μB, is a field in tesla.

```
Fermi contact (isotropic) hyperfine coupling parameter (MHz)
 -------------------------------------------------------------
  ion      A_pw      A_1PS     A_1AE     A_1c      A_tot
 -------------------------------------------------------------
   1      13.308    13.291    27.035   -13.105    27.052
   2      13.308    13.291    27.035   -13.105    27.052

Dipolar hyperfine coupling parameters (MHz)
 ---------------------------------------------------------------------
  ion      A_xx      A_yy      A_zz      A_xy      A_xz      A_yz
 ---------------------------------------------------------------------
   1       5.306     8.189   -13.495     0.000     7.902    -0.000
   2       5.306     8.189   -13.495     0.000     7.902    -0.000
```

At O1, atom 1 of the table, the tensor's principal values are -71.82, -71.97 and 143.79 V/Å². As 1 V/Å² is 10²⁰ V/m², Vzz = 14.379×10²¹ V/m², and η = |-7.182 − (-7.197)|/14.379 = 0.00. Its coupling is C_Q = eQVzz/h = 0.02418 × (-25.6) × (14.379) = -8.901 MHz.

| Site | Atoms | Vzz (10²¹ V/m²) | η |
| --- | --- | --- | --- |
| O1 | 2 | +14.379 ± 0.184 | 0.00 ± <0.01 |

| Site | Nucleus | C_Q (MHz) | Lines with no applied or hyperfine field (MHz) |
| --- | --- | --- | --- |
| O1 | ¹⁷O | -8.90 ± 0.11 | 1.34, 2.67 |

A contact field is the valence coupling A_tot and the core's A_1c together. The table's values are r²SCAN's, but for its last column. At O1 the field is (24.017 + (-13.174)) × 1.000 = 10.84 T. A negative field opposes the cell's net magnetic moment. Moments are those inside a sphere round each atom.

| Site | Moment (μB) | Valence part (T) | Core part (T) | Contact field (T) | Largest dipolar part (T) | Contact field in LAK (T) |
| --- | --- | --- | --- | --- | --- | --- |
| O1 | +0.583 | +24.02 | -13.17 | +10.84 ± 3.10 | -16.49 | +13.95 |

## Pictures

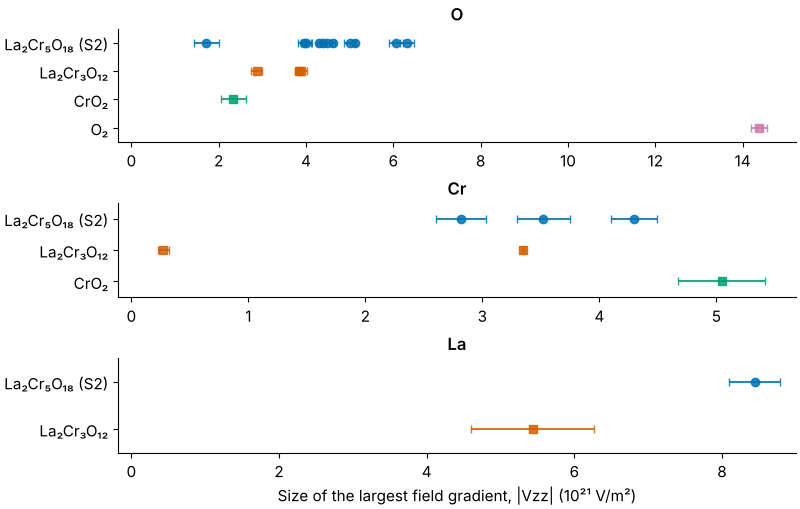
The size of the largest principal field gradient, |Vzz|, at each site of La2Cr5O18 (S2), as circles, and of its competing phases, as squares, in VASP's r²SCAN. A bar is the change to LAK. Each element has its own scale.

## Wall times

Each is the whole time from the start to the converged result. Like runs can differ several times over from one machine to another.

```
VASP, r²SCAN, field gradients, La2Cr5O18 (S2), 25 atoms, 600 eV, 5×3×3 k-points: 19.7 min on 16 virtual CPU cores (AMD EPYC)
VASP, LAK, field gradients, La2Cr5O18 (S2), 25 atoms, 600 eV, 5×3×3 k-points: 14.3 min on 16 virtual CPU cores (AMD EPYC)
VASP, r²SCAN, field gradients, La2Cr3O12, 34 atoms, 600 eV, 4×4×2 k-points: 28.6 min on 16 virtual CPU cores (AMD EPYC)
VASP, LAK, field gradients, La2Cr3O12, 34 atoms, 600 eV, 4×4×2 k-points: 21.4 min on 16 virtual CPU cores (AMD EPYC)
VASP, r²SCAN, field gradients and hyperfine couplings with parallel spins, CrO2, 6 atoms, 600 eV, 14×10×10 k-points: 2.8 min on 16 virtual CPU cores (AMD EPYC)
VASP, LAK, field gradients and hyperfine couplings with parallel spins, CrO2, 6 atoms, 600 eV, 14×10×10 k-points: 3.2 min on 16 virtual CPU cores (AMD EPYC)
VASP, r²SCAN, field gradients and hyperfine couplings with parallel spins, O2, 2 atoms, 600 eV, 9×9×7 k-points: 0.87 min on 16 virtual CPU cores (AMD EPYC)
VASP, LAK, field gradients and hyperfine couplings with parallel spins, O2, 2 atoms, 600 eV, 9×9×7 k-points: 0.83 min on 16 virtual CPU cores (AMD EPYC)
```

Further known sources of error: the PAW files or their frozen cores.
